# The orderings of FeCuNiO3 on framework F1

The nominal charges in FeCuNiO3 are Fe +2, Cu +2, Ni +2 and O -2. This lists ways in which its elements can be arranged on one framework, each relaxed, atoms and cell together. These energies come from a learned interatomic potential, not from DFT, and are for static structures at zero pressure.

Framework F1 was taken from state S1. In its cell of 48 atoms, Fe and Ni share sites, which gives 12870 arrangements. With the shared sites taken as alike it has space group R-3m, and 16 symmetry operations map the cell on itself. Symmetry leaves 946 distinct ones, and all were relaxed.

The mean cell, in Å and degrees: a 5.991, b 5.990, c 16.294, α 90.0, β 95.3, γ 120.0
Its other atoms, in fractional coordinates:
Cu 0.607 0.804 0.826
Cu 0.392 0.696 0.175
Cu 0.608 0.304 0.825
Cu 0.393 0.196 0.174
Cu 0.108 0.305 0.825
Cu 0.890 0.196 0.175
Cu 0.110 0.803 0.825
Cu 0.892 0.695 0.175
O 0.357 0.930 0.573
O 0.571 0.785 0.712
O 0.429 0.715 0.289
O 0.641 0.071 0.427
O 0.645 0.823 0.938
O 0.354 0.677 0.063
O 0.860 0.929 0.573
O 0.570 0.285 0.711
O 0.429 0.215 0.288
O 0.144 0.071 0.427
O 0.646 0.323 0.937
O 0.355 0.177 0.062
O 0.857 0.429 0.572
O 0.071 0.285 0.711
O 0.929 0.215 0.289
O 0.142 0.572 0.426
O 0.144 0.324 0.937
O 0.853 0.178 0.063
O 0.357 0.428 0.572
O 0.071 0.785 0.711
O 0.930 0.715 0.289
O 0.642 0.570 0.427
O 0.147 0.822 0.937
O 0.856 0.676 0.063
The shared sites:
1 0.719 0.109 0.655
2 0.781 0.891 0.345
3 0.500 0.750 0.501
4 0.500 0.000 0.000
5 0.219 0.109 0.656
6 0.281 0.891 0.344
7 0.500 0.251 0.500
8 0.000 0.000 0.000
9 0.219 0.609 0.655
10 0.281 0.391 0.345
11 0.000 0.250 0.500
12 0.000 0.500 0.000
13 0.719 0.609 0.656
14 0.781 0.391 0.345
15 0.000 0.750 0.500
16 0.500 0.500 0.000

Each line gives the elements on the shared sites in that order, the space group before relaxing if it isn't P1, the number of arrangements that symmetry makes the same as this one, the relaxed volume in Å³/atom, and the energy in meV per atom above the lowest state of FeCuNiO3 that the search found. These are the 100 lowest of the 946, in no order.

Ni Ni Ni Fe Fe Ni Ni Fe Fe Ni Fe Fe Ni Fe Ni Fe, ×16, 10.51, +8.7
Ni Ni Ni Fe Fe Fe Ni Ni Fe Fe Ni Fe Fe Ni Ni Fe, ×16, 10.49, +18.2
Ni Fe Ni Fe Fe Ni Fe Fe Fe Fe Ni Ni Ni Ni Ni Fe, ×16, 10.52, +27.1
Fe Ni Fe Ni Ni Fe Ni Fe Ni Ni Ni Fe Fe Fe Ni Fe, ×16, 10.51, +24.5
Ni Ni Fe Fe Ni Fe Ni Fe Fe Ni Ni Fe Ni Fe Ni Fe, ×16, 10.51, +9.8
Fe Ni Ni Fe Fe Ni Ni Fe Ni Fe Ni Fe Ni Fe Ni Fe, Cm, ×4, 10.48, +0.8
Ni Ni Fe Fe Ni Fe Ni Fe Fe Ni Ni Fe Ni Ni Fe Fe, P-1, ×8, 10.54, +16.0
Fe Fe Fe Fe Fe Ni Ni Fe Ni Fe Ni Ni Ni Ni Ni Fe, ×16, 10.51, +24.4
Ni Ni Ni Fe Fe Ni Ni Fe Fe Ni Fe Fe Ni Ni Fe Fe, Pm, ×4, 10.56, +25.6
Ni Ni Ni Ni Ni Fe Fe Fe Fe Ni Ni Fe Fe Fe Ni Fe, ×16, 10.52, +24.5
Fe Ni Ni Fe Ni Fe Ni Fe Ni Fe Fe Ni Fe Ni Ni Fe, C2, ×8, 10.49, +26.9
Fe Ni Ni Fe Ni Fe Ni Fe Fe Fe Ni Ni Fe Ni Ni Fe, Cm, ×8, 10.49, +18.6
Fe Fe Ni Fe Ni Fe Fe Fe Fe Ni Ni Fe Ni Ni Ni Ni, C2, ×8, 10.51, +27.1
Ni Fe Ni Fe Fe Ni Ni Fe Fe Fe Fe Ni Ni Ni Ni Fe, ×16, 10.51, +22.0
Ni Ni Ni Fe Fe Ni Fe Fe Ni Ni Fe Fe Ni Fe Ni Fe, P-1, ×8, 10.54, +16.4
Fe Fe Ni Ni Ni Ni Ni Fe Ni Ni Fe Fe Fe Fe Ni Fe, Cm, ×8, 10.52, +24.2
Ni Ni Ni Fe Fe Ni Fe Fe Fe Ni Ni Fe Ni Fe Ni Fe, Cm, ×8, 10.51, +10.2
Ni Ni Ni Fe Ni Fe Ni Fe Fe Fe Ni Fe Ni Ni Fe Fe, ×16, 10.51, +9.8
Fe Ni Ni Ni Ni Fe Ni Fe Ni Fe Ni Fe Fe Fe Ni Fe, ×16, 10.49, +18.5
Fe Fe Ni Fe Ni Ni Ni Fe Ni Ni Ni Fe Fe Fe Ni Fe, P21/m, ×2, 10.48, 0.0
Ni Ni Ni Fe Ni Fe Ni Fe Fe Fe Ni Fe Ni Fe Ni Fe, Cm, ×8, 10.50, +10.4
Fe Ni Ni Fe Ni Fe Ni Ni Fe Fe Ni Fe Fe Ni Ni Fe, Cm, ×8, 10.49, +18.6
Fe Fe Ni Fe Ni Fe Ni Ni Fe Fe Ni Fe Ni Ni Ni Fe, ×16, 10.49, +18.6
Ni Ni Ni Fe Ni Fe Ni Fe Ni Ni Fe Fe Fe Ni Fe Fe, C2/m, ×4, 10.54, +19.0
Ni Fe Ni Fe Ni Ni Ni Fe Fe Ni Fe Fe Ni Ni Fe Fe, C2/m, ×4, 10.54, +16.4
Fe Fe Fe Fe Fe Ni Ni Ni Ni Fe Ni Fe Ni Ni Ni Fe, ×16, 10.51, +24.6
Ni Ni Ni Ni Ni Fe Ni Fe Fe Ni Fe Fe Fe Fe Ni Fe, ×16, 10.49, +27.1
Fe Ni Ni Fe Ni Fe Fe Fe Ni Fe Ni Ni Fe Ni Ni Fe, Cm, ×8, 10.51, +22.5
Fe Fe Ni Fe Fe Ni Ni Fe Ni Fe Fe Ni Ni Ni Ni Fe, C2, ×8, 10.51, +22.0
Ni Fe Ni Fe Ni Ni Ni Fe Ni Fe Fe Fe Ni Fe Ni Fe, Cm, ×8, 10.54, +27.4
Ni Ni Ni Ni Ni Fe Ni Fe Fe Fe Ni Fe Fe Ni Fe Fe, ×16, 10.52, +24.4
Ni Fe Ni Fe Fe Ni Fe Fe Fe Fe Ni Fe Ni Ni Ni Ni, ×16, 10.49, +27.1
Ni Ni Ni Fe Fe Ni Fe Fe Ni Fe Ni Fe Ni Fe Ni Fe, ×16, 10.51, +8.7
Ni Ni Fe Fe Fe Ni Ni Fe Fe Ni Ni Fe Ni Ni Fe Fe, ×16, 10.56, +27.0
Fe Ni Ni Fe Ni Fe Ni Fe Ni Fe Fe Fe Fe Ni Ni Ni, Cm, ×8, 10.49, +27.0
Fe Ni Ni Fe Ni Fe Ni Fe Ni Fe Ni Fe Ni Fe Ni Fe, ×16, 10.50, +10.8
Ni Fe Fe Fe Ni Ni Fe Fe Ni Ni Ni Fe Ni Fe Ni Fe, Pm, ×4, 10.56, +28.5
Ni Ni Fe Fe Fe Ni Ni Fe Fe Ni Ni Fe Ni Fe Ni Fe, Cm, ×8, 10.51, +11.9
Ni Ni Ni Fe Fe Ni Fe Fe Ni Fe Ni Fe Ni Ni Fe Fe, ×16, 10.54, +17.3
Fe Fe Ni Fe Ni Fe Ni Ni Fe Ni Fe Fe Ni Ni Ni Fe, ×16, 10.49, +27.9
Fe Ni Ni Ni Ni Fe Ni Fe Ni Ni Fe Fe Fe Fe Ni Fe, ×16, 10.49, +27.1
Fe Ni Ni Fe Ni Ni Fe Fe Ni Ni Ni Fe Fe Fe Ni Fe, Cm, ×8, 10.51, +8.2
Ni Fe Ni Fe Fe Ni Ni Fe Fe Fe Fe Fe Ni Ni Ni Ni, ×16, 10.52, +22.1
Fe Fe Ni Fe Fe Ni Ni Ni Ni Fe Fe Fe Ni Ni Ni Fe, C2, ×8, 10.51, +22.1
Ni Ni Ni Fe Fe Ni Ni Fe Ni Fe Fe Fe Ni Fe Ni Fe, ×16, 10.51, +8.7
Ni Ni Fe Fe Ni Ni Ni Fe Fe Ni Ni Fe Fe Ni Fe Fe, Cm, ×8, 10.56, +25.6
Ni Fe Ni Fe Ni Ni Fe Fe Fe Fe Ni Fe Fe Ni Ni Ni, C2, ×8, 10.49, +27.2
Ni Ni Ni Fe Fe Ni Ni Fe Ni Fe Fe Fe Ni Ni Fe Fe, ×16, 10.54, +17.3
Ni Ni Fe Fe Ni Ni Ni Fe Ni Ni Fe Fe Fe Fe Ni Fe, P-1, ×8, 10.53, +18.6
Ni Ni Ni Fe Fe Ni Ni Fe Fe Fe Ni Fe Ni Ni Fe Fe, Cm, ×8, 10.51, +9.8
Fe Ni Ni Fe Fe Fe Ni Fe Fe Fe Ni Fe Ni Ni Ni Ni, Cm, ×8, 10.49, +18.2
Fe Ni Ni Fe Ni Fe Fe Fe Ni Fe Ni Fe Fe Ni Ni Ni, C2, ×8, 10.51, +22.4
Fe Ni Ni Ni Fe Fe Ni Fe Fe Ni Ni Fe Ni Fe Ni Fe, ×16, 10.49, +18.3
Fe Ni Ni Ni Ni Fe Fe Fe Ni Ni Ni Fe Fe Fe Ni Fe, ×16, 10.51, +22.1
Ni Fe Fe Fe Ni Ni Ni Ni Fe Fe Ni Fe Fe Ni Ni Fe, ×16, 10.52, +22.1
Ni Ni Ni Fe Ni Ni Ni Fe Fe Ni Fe Fe Ni Fe Fe Fe, C2/m, ×4, 10.54, +16.0
Ni Ni Fe Fe Fe Ni Ni Fe Ni Fe Ni Fe Fe Ni Ni Fe, ×16, 10.51, +9.8
Ni Fe Fe Fe Fe Ni Ni Fe Ni Fe Ni Fe Ni Ni Ni Fe, ×16, 10.51, +9.8
Ni Fe Ni Ni Ni Fe Ni Fe Fe Ni Fe Fe Fe Ni Ni Fe, ×16, 10.49, +26.8
Ni Fe Ni Fe Ni Fe Ni Fe Ni Fe Fe Fe Ni Ni Ni Fe, ×16, 10.54, +28.7
Fe Ni Fe Fe Ni Ni Ni Fe Ni Fe Ni Ni Fe Fe Ni Fe, ×16, 10.51, +24.6
Ni Fe Ni Fe Ni Fe Ni Fe Fe Fe Ni Fe Ni Ni Ni Fe, Cm, ×8, 10.50, +10.8
Fe Ni Ni Fe Ni Fe Ni Ni Fe Fe Ni Fe Ni Fe Ni Fe, ×16, 10.49, +18.2
Ni Ni Ni Fe Fe Fe Ni Fe Fe Fe Ni Ni Ni Fe Ni Fe, Cm, ×8, 10.49, +18.2
Fe Ni Ni Fe Ni Ni Ni Fe Ni Fe Fe Fe Fe Fe Ni Ni, ×16, 10.51, +24.5
Ni Ni Ni Fe Ni Ni Ni Ni Fe Fe Fe Fe Fe Fe Ni Fe, ×16, 10.51, +24.2
Ni Fe Fe Fe Ni Fe Fe Fe Ni Ni Ni Fe Ni Ni Ni Fe, ×16, 10.56, +27.0
Fe Ni Ni Fe Ni Fe Ni Ni Fe Fe Ni Fe Ni Ni Fe Fe, ×16, 10.49, +27.1
Ni Ni Ni Fe Fe Fe Fe Ni Ni Fe Ni Fe Ni Fe Ni Fe, Cm, ×8, 10.53, +30.9
Ni Ni Ni Fe Fe Ni Fe Fe Ni Ni Fe Fe Fe Ni Ni Fe, ×16, 10.56, +27.0
Ni Fe Ni Fe Fe Ni Ni Fe Ni Fe Ni Fe Fe Ni Ni Fe, C2/m, ×4, 10.48, 0.0
Ni Ni Ni Fe Fe Fe Ni Ni Fe Fe Ni Fe Ni Ni Fe Fe, ×16, 10.51, +24.2
Ni Ni Ni Ni Fe Ni Ni Fe Fe Fe Ni Fe Ni Fe Fe Fe, ×16, 10.51, +24.5
Fe Fe Ni Ni Fe Fe Ni Fe Ni Fe Ni Fe Ni Ni Ni Fe, ×16, 10.49, +18.2
Ni Fe Ni Fe Ni Fe Fe Fe Ni Fe Ni Fe Ni Ni Ni Fe, Cm, ×8, 10.55, +28.7
Fe Ni Fe Fe Ni Fe Ni Ni Fe Ni Ni Fe Ni Fe Ni Fe, ×16, 10.51, +24.1
Fe Ni Ni Fe Fe Ni Ni Fe Fe Fe Ni Fe Ni Fe Ni Ni, ×16, 10.49, +18.6
Fe Fe Ni Fe Fe Ni Ni Fe Ni Fe Ni Fe Ni Ni Ni Fe, C2, ×8, 10.48, +0.4
Ni Ni Ni Fe Ni Fe Fe Fe Ni Ni Fe Fe Fe Ni Ni Fe, P-1, ×8, 10.54, +19.1
Ni Ni Ni Fe Fe Fe Ni Fe Fe Fe Ni Fe Ni Ni Fe Ni, Cm, ×8, 10.51, +24.2
Ni Ni Ni Fe Ni Fe Fe Fe Fe Ni Ni Fe Fe Ni Ni Fe, ×16, 10.51, +10.2
Fe Fe Ni Ni Fe Fe Ni Fe Ni Ni Fe Fe Ni Ni Ni Fe, ×16, 10.51, +24.3
Ni Fe Fe Fe Fe Ni Fe Fe Ni Ni Ni Fe Ni Ni Ni Fe, C2/m, ×4, 10.54, +18.6
Fe Ni Ni Fe Fe Fe Ni Fe Ni Fe Ni Fe Ni Ni Ni Fe, ×16, 10.48, +0.4
Fe Ni Ni Fe Ni Ni Fe Ni Ni Fe Ni Fe Fe Fe Ni Fe, ×16, 10.51, +22.1
Ni Ni Ni Fe Fe Fe Ni Ni Fe Ni Fe Fe Ni Fe Ni Fe, ×16, 10.52, +24.5
Fe Ni Ni Fe Ni Ni Ni Fe Ni Fe Fe Ni Fe Fe Ni Fe, ×16, 10.52, +24.6
Fe Ni Ni Fe Fe Ni Fe Fe Ni Fe Ni Ni Ni Fe Ni Fe, ×16, 10.51, +22.4
Ni Ni Ni Fe Ni Fe Ni Fe Fe Ni Fe Fe Fe Ni Ni Fe, ×16, 10.51, +11.9
Fe Fe Ni Ni Fe Fe Fe Fe Ni Ni Ni Fe Ni Ni Ni Fe, ×16, 10.51, +24.3
Fe Ni Fe Fe Fe Ni Ni Fe Ni Fe Ni Fe Ni Fe Ni Ni, ×16, 10.49, +26.9
Ni Fe Fe Fe Fe Ni Ni Fe Ni Ni Fe Fe Ni Ni Ni Fe, ×16, 10.54, +17.3
Ni Ni Fe Fe Fe Ni Ni Fe Ni Ni Fe Fe Fe Ni Ni Fe, Cm, ×8, 10.56, +28.5
Ni Fe Ni Ni Ni Fe Ni Fe Fe Fe Ni Fe Fe Ni Ni Fe, ×16, 10.49, +18.5
Fe Ni Ni Fe Ni Fe Ni Fe Ni Fe Ni Fe Fe Ni Ni Fe, P2/m, ×2, 10.48, +0.8
Fe Ni Ni Fe Ni Fe Ni Fe Fe Fe Ni Fe Ni Fe Ni Ni, ×16, 10.49, +18.2
Fe Ni Ni Fe Ni Ni Ni Ni Ni Fe Fe Fe Fe Fe Ni Fe, ×16, 10.51, +24.5
Ni Ni Ni Fe Fe Ni Fe Fe Ni Fe Ni Fe Fe Ni Ni Fe, ×16, 10.51, +8.3
Fe Ni Ni Fe Fe Ni Ni Fe Ni Fe Fe Ni Ni Fe Ni Fe, ×16, 10.51, +22.4
Fe Ni Ni Fe Fe Ni Ni Fe Fe Fe Ni Ni Ni Fe Ni Fe, ×16, 10.49, +18.6

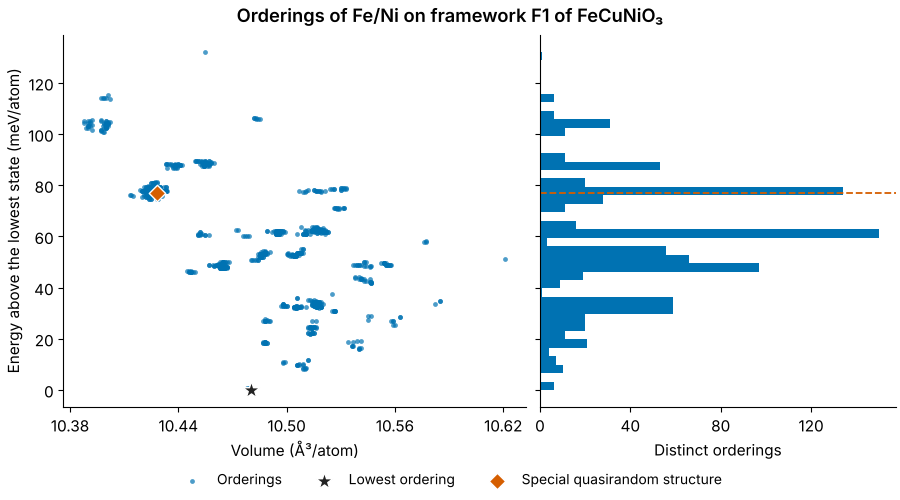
The 946 distinct orderings of Fe/Ni in the 48-atom cell of framework F1 lie from 0.0 to +132.3 meV/atom once relaxed. The special quasirandom structure lies at +77.0. The mean over all arrangements is +57.9.
